# Isotope shifts of the vibrations: KAsPo3, polymorph S1

The nominal charges in KAsPo3 are K +1, As +5 and Po -2.

The modes are from r²SCAN+rVV10, in our DFT code. The log of the vibrations tells of the occupations.

Changing an isotope changes the masses and leaves the force constants alone, so the shifts show which atoms each line belongs to. The dynamical matrix was built again from the force constants that were calculated for the vibrations at Γ, with each of the elements below in turn given another mass, and modes were paired by the overlap of their eigenvectors. A star marks a pair whose squared overlap is under 0.7, where the new mass mixes neighbouring modes and the shift means little. The masses are physical constants.

| Element | Usual mass (amu) | Substituted mass (amu) |
| --- | --- | --- |
| K | 39.098 | 40.962 |

| cm⁻¹ | Symmetry | K's share (%), and shift with ⁴¹K (cm⁻¹) |
| --- | --- | --- |
| 25.0 | Ag | 5, -0.03 |
| 25.6 | Au | 9, -0.06 |
| 33.2 | Ag | 14, -0.11 |
| 37.9 | Au | 3, -0.03 |
| 40.4 | Ag | 11, -0.11 |
| 47.2 | Au | 1, -0.01 |
| 54.1 | Ag | 9, -0.11 |
| 55.0 | Au | 23, -0.31 |
| 58.9 | Au | 4, -0.06 |
| 61.6 | Au | 1, -0.01 |
| 62.5 | Ag | 5, -0.08 |
| 67.7 | Ag | 1, -0.02 |
| 74.2 | Ag | 3, -0.06 |
| 81.0 | Au | 57, -1.08 |
| 84.1 | Ag | 8, -0.18 |
| 85.6 | Au | 11, -0.19 |
| 88.6 | Ag | 13, -0.32 |
| 92.2 | Ag | 62, -1.23 |
| 120.3 | Au | 86, -2.37 |
| 121.1 | Ag | 82, -2.26 |
| 134.8 | Au | 87, -2.70 |
| 135.3 | Ag | 86, -2.66 |
| 153.4 | Au | 1, -0.03 |
| 158.7 | Ag | 1, -0.03 |
| 191.6 | Au | 1, -0.03 |
| 195.9 | Ag | 0, -0.02 |
| 244.1 | Ag | 0, 0.00 |

For a small change of mass, or a mode that the element dominates, and unless the mode mixes with a near one of its own symmetry, a shift is close to ω[√(1 − s(1 − m/m′)) − 1], where m and m′ are the two masses and s is the element's share of the kinetic energy. That is exact for a diatomic molecule, and for any mode to first order in the change of mass. For the mode at 135 cm⁻¹ (Au) with ⁴¹K that is 134.8 × [√(1 − 0.871 × 0.0455) − 1] = -2.70 cm⁻¹, against -2.70 from the whole matrix. The shifts are harmonic, and leave out the change of volume and the disorder of a mixture of isotopes.

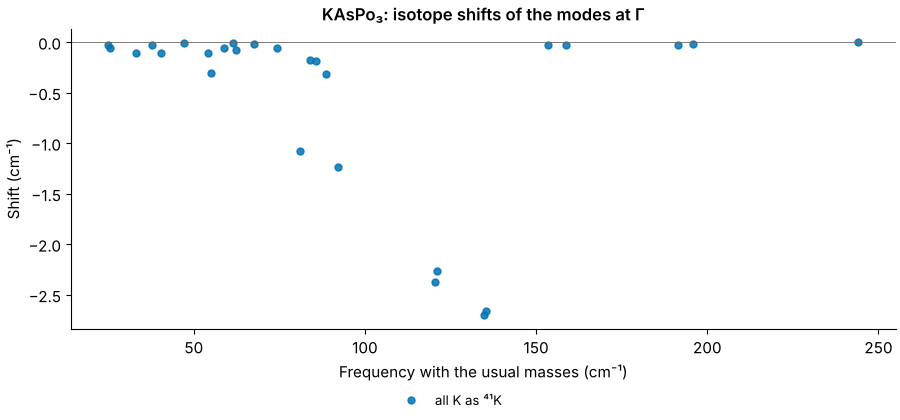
How far each real mode at Γ of polymorph S1 of KAsPo3 moves when all atoms of one element are given another isotope's mass.
